# Compression and biaxial strain: Ba5Mg4Br18, polymorph S1

The nominal charges in Ba5Mg4Br18 are Ba +2, Mg +2 and Br -1.

## Compression and biaxial strain of Ba5Mg4Br18, polymorph S1

The elastic constants hold for small strains. These calculations go further, to see how the crystal stiffens under pressure, which of its bonds give way, and what it would cost to hold it to a substrate. They also follow its gap.

### The set-up

The settings and the unstrained structure are those of the elastic constants: VASP with plane waves up to 600 eV and r²SCAN+rVV10, in a cell of 27 atoms with a 3×2×1 k-mesh. There is no spin polarisation or spin–orbit coupling. Normal stresses first have the finite basis's offset taken off, which the strained cells put at 0.023 GPa, with tension positive, times the unstrained volume over the cell's own. The unstrained cell keeps a stress of -0.004 -0.003 -0.004 -0.006 0.000 0.002 GPa, with tension positive and in the order xx, yy, zz, yz, xz, xy. All pressures, stresses and energies here are counted from the unstrained cell's. A gap is the least over the k-mesh and the two k-points at which an earlier k-mesh had its band edges, so an edge that moved elsewhere, or to another k-point that was equivalent before the strain, would be missed. The k-points are in the calculated cell's reciprocal vectors. A relaxation starts from a guess in the open learned potential PET-OMat, as far as that stays near the start, and DFT takes it to forces under 10 meV/Å, or 20 after eight points. One that doesn't get there may end by repeating its best geometry. For each point the listings have VASP's last cycle, its energy in eV and its stress, and then the largest force. The stress is in kbar, in the order xx, yy, zz, xy, yz, zx, and is positive in compression, so a tenth of the mean of the first three is a pressure in GPa. The unstrained cell's last point was:

```
DAV:   5    -0.445995388712E+03   -0.46384E-08   -0.27913E-08   576   0.106E-03
   1 F= -.44599539E+03 E0= -.44599539E+03  d E =-.993053E-11
  in kB      -0.19554    -0.20539    -0.19824    -0.01598     0.05988     0.00448
```

The levels, in eV, are:

```
on the mesh  k = 0.0000 0.0000 0.0000  highest filled 0.5596  lowest empty 5.3261
at an edge   k = 0.0000 0.0000 0.0000  highest filled 0.5597  lowest empty 5.3262
```

The gap is 5.3261 − 0.5597 = 4.7664 eV.

### Under pressure

At each pressure the cell and the atoms relax to the least enthalpy, E + PV. The cell keeps its atoms and whatever symmetry it has, so a transition that needs a larger or less symmetric one would not show. Space groups are those found within 0.01 Å.

At a target of -0.50 GPa the points were:

```
point 1
DAV:  10    -0.445965354346E+03    0.16629E-06   -0.21624E-06   864   0.518E-03
   1 F= -.44596535E+03 E0= -.44596535E+03  d E =-.723713E-14
  in kB      -4.93383    -4.77116    -4.87579    -0.00812     0.04649     0.00327
  largest force 7.4 meV/Å
point 2
DAV:   8    -0.445961106870E+03   -0.92006E-06   -0.69323E-07   696   0.936E-03
   1 F= -.44596111E+03 E0= -.44596111E+03  d E =-.386472E-11
  in kB      -5.14865    -5.11733    -5.15155    -0.01115     0.05128     0.00865
  largest force 1.8 meV/Å
```

The last point's cell, positions and forces are:

```
  volume of cell :      879.53
      direct lattice vectors                 reciprocal lattice vectors
     7.055153732 -0.000216801 -0.002651633     0.141730356 -0.000917992 -0.026530380
     0.048834415  8.236287751 -0.024105358    -0.000006253  0.121336233 -0.026557240
     2.852740585  3.310675311 15.125330397     0.000024837  0.000193214  0.066067283

 POSITION                                       TOTAL-FORCE (eV/Angst)
 -----------------------------------------------------------------------------------
      3.00372      8.46513     13.57655         0.000063      0.000255     -0.000014
      6.59949      4.27167      8.42499         0.000152     -0.000387      0.000189
      3.10705      3.32441      6.63714         0.000217     -0.000047     -0.000359
      3.49959      1.07854      3.50798        -0.000076      0.000661     -0.000117
      1.82973      5.45367      7.63895         0.000180     -0.000629     -0.000069
      0.76497      5.29249      0.96939         0.000020      0.000055     -0.000338
      5.42889      4.53442      6.10967        -0.000491     -0.000698      0.000054
      7.81906      9.84609     14.06768         0.000072     -0.000482      0.000598
      2.28376      3.42911      4.18093         0.000683     -0.001019     -0.000449
      4.97683      6.97991      3.11191         0.000302      0.000863     -0.000797
      5.75776      2.37492      3.10986        -0.000257     -0.000535     -0.001317
      5.55265      6.75575      9.07284         0.000815     -0.001238      0.000701
      5.26028      7.11197     13.09948        -0.000060      0.001507      0.000233
      1.52032      7.72754      3.63345        -0.000428      0.001108     -0.001152
      8.84888      6.08478     14.03212        -0.000107     -0.000058      0.000626
      2.40147      8.31515     10.97545        -0.000312      0.000535      0.001177
      4.19146     10.89133     13.05253        -0.000751     -0.001435      0.000209
      3.84701      9.06577      6.15495         0.000805      0.000578     -0.001449
      7.31629      4.14938     10.94632        -0.000111     -0.000216      0.000803
      2.95577      1.33230      0.92835        -0.000182     -0.000150      0.000438
      4.28831      2.94548      9.11789        -0.000136      0.001581      0.000442
      7.73567      1.93927      7.83759        -0.000160     -0.000445      0.000016
      6.88212      0.25569      0.92058         0.000379     -0.000117     -0.000046
      3.95915      4.39699      1.24179        -0.000480     -0.000294      0.000139
      6.36435      9.31286     11.03092        -0.000143      0.000250      0.000746
      3.34454      5.24530     11.17832         0.000020     -0.000392      0.000217
      6.64418      7.57918      6.02786        -0.000014      0.000751     -0.000481
 -----------------------------------------------------------------------------------
    total drift:                                0.000301      0.000811     -0.001148
```

The levels, in eV, are:

```
on the mesh  k = 0.0000 0.0000 0.0000  highest filled 0.3272  lowest empty 5.0728
at an edge   k = 0.0000 0.0000 0.0000  highest filled 0.3272  lowest empty 5.0728
```

The gap is 5.0728 − 0.3272 = 4.7456 eV.

At a target of 0.50 GPa the points were:

```
point 1
DAV:  10    -0.445969512550E+03   -0.17395E-07   -0.18566E-06   856   0.553E-03
   1 F= -.44596951E+03 E0= -.44596951E+03  d E =-.319539E-12
  in kB       4.51447     4.37939     4.46642    -0.01721     0.07071     0.03689
  largest force 8.9 meV/Å
point 2
DAV:   8    -0.445965447270E+03    0.98731E-06   -0.70588E-07   720   0.872E-03
   1 F= -.44596545E+03 E0= -.44596545E+03  d E =-.585241E-11
  in kB       4.82052     4.78298     4.81562    -0.01158     0.07021     0.00962
  largest force 1.7 meV/Å
```

The last point's cell, positions and forces are:

```
  volume of cell :      837.91
      direct lattice vectors                 reciprocal lattice vectors
     6.952172432 -0.004446421  0.004449497     0.143856751 -0.000651301 -0.026932401
     0.043179118  8.041270200  0.036176584     0.000097366  0.124482710 -0.027733600
     2.824328882  3.340785081 15.005083307    -0.000042893 -0.000299929  0.066718933

 POSITION                                       TOTAL-FORCE (eV/Angst)
 -----------------------------------------------------------------------------------
      2.95862      8.35180     13.50036        -0.000057     -0.000178     -0.000049
      6.49809      4.31917      8.37395         0.000058     -0.000107     -0.000064
      3.04621      3.31224      6.59865        -0.000497      0.000642      0.000032
      3.44821      1.00608      3.51315         0.000097     -0.000225     -0.000047
      1.83189      5.48422      7.59890        -0.000256      0.000012     -0.000017
      0.69215      5.06380      1.01503        -0.000201      0.000028     -0.000195
      5.35822      4.51881      6.05774         0.000182      0.000348     -0.000652
      7.69818      9.75460     13.99388         0.000379     -0.000234      0.000238
      2.22035      3.35747      4.14791        -0.000388     -0.000002     -0.000682
      4.95446      6.76510      3.16261        -0.000213     -0.000003     -0.000430
      5.72139      2.28372      3.20739         0.000021     -0.000383     -0.000332
      5.43635      6.74186      8.98622        -0.000842     -0.000235      0.000339
      5.19442      6.98396     13.05146        -0.000146      0.000375      0.000085
      1.55513      7.36891      3.61031        -0.000075     -0.000610      0.000240
      8.67340      6.00503     13.90641         0.000623      0.000093      0.000247
      2.40428      8.26632     10.89795         0.000834     -0.000139      0.000967
      4.17014     10.74473     13.04529        -0.000150      0.000019      0.000138
      3.69859      8.81896      6.20448        -0.000165     -0.000205     -0.000712
      7.16256      4.20774     10.90045         0.000217     -0.000062      0.000693
      2.97800      1.24454      0.93366         0.000211     -0.000034     -0.000192
      4.22374      2.93074      9.03669        -0.000101      0.000054      0.000517
      7.65690      2.00954      7.82139        -0.000185      0.000146      0.000187
      6.79608      0.24035      0.92731        -0.000164      0.000262     -0.000191
      3.91348      4.29398      1.28142         0.000366     -0.000020     -0.000018
      6.27382      9.17600     11.00388         0.000050     -0.000060      0.000370
      3.29512      5.20822     11.07559         0.000066      0.000224      0.001210
      6.59490      7.58178      5.98684         0.000335      0.000294     -0.001683
 -----------------------------------------------------------------------------------
    total drift:                               -0.001100     -0.000534     -0.000002
```

The levels, in eV, are:

```
on the mesh  k = 0.0000 0.0000 0.0000  highest filled 0.7787  lowest empty 5.5615
at an edge   k = 0.0000 0.0000 0.0000  highest filled 0.7788  lowest empty 5.5615
```

The gap is 5.5615 − 0.7788 = 4.7827 eV.

At a target of 1.00 GPa the points were:

```
point 1
DAV:   9    -0.445898819811E+03   -0.12250E-05   -0.10163E-05  1336   0.105E-02
   1 F= -.44589882E+03 E0= -.44589882E+03  d E =-.851245E-27
  in kB       9.34999     9.07949     9.23202    -0.00731     0.06105     0.06686
  largest force 16.4 meV/Å
point 2
DAV:   9    -0.445886786869E+03    0.14700E-06   -0.42154E-07   672   0.596E-03
   1 F= -.44588679E+03 E0= -.44588679E+03  d E =-.101260E-25
  in kB       9.81367     9.74495     9.81483    -0.00240     0.06897     0.01681
  largest force 2.9 meV/Å
```

The last point's cell, positions and forces are:

```
  volume of cell :      820.99
      direct lattice vectors                 reciprocal lattice vectors
     6.914919559 -0.004845104  0.011228249     0.144658553 -0.000571566 -0.027165881
     0.042440845  7.948755607  0.058757356     0.000134060  0.126013484 -0.028185067
     2.823681548  3.344344642 14.965764185    -0.000109058 -0.000494315  0.066950213

 POSITION                                       TOTAL-FORCE (eV/Angst)
 -----------------------------------------------------------------------------------
      2.94984      8.28867     13.47759        -0.000052     -0.000286     -0.000391
      6.47072      4.32700      8.36085        -0.000161     -0.000073     -0.000360
      3.03651      3.30485      6.58581        -0.000123      0.001059      0.000693
      3.42865      0.97240      3.51797         0.000522     -0.000648      0.000615
      1.83993      5.48404      7.58838         0.000175      0.001202     -0.000001
      0.66021      4.96071      1.03190        -0.000030      0.000432      0.000219
      5.34651      4.50106      6.04337         0.000776      0.000076     -0.001277
      7.66671      9.70277     13.97377         0.000253      0.000825      0.000997
      2.19822      3.32235      4.14204        -0.001276     -0.000312     -0.001129
      4.94944      6.66814      3.18420        -0.000170     -0.000258     -0.001576
      5.70448      2.25006      3.24639         0.000176      0.000461     -0.001594
      5.39852      6.72484      8.95484         0.000167      0.000895      0.001438
      5.17518      6.91511     13.04221        -0.000847     -0.001136      0.000381
      1.56665      7.21318      3.60760         0.000387     -0.001830     -0.000503
      8.61417      5.95966     13.86448        -0.000184     -0.001427      0.000657
      2.41609      8.23018     10.87701         0.000032     -0.000223      0.000878
      4.17562     10.66476     13.05147         0.000001      0.001363      0.000862
      3.64952      8.70395      6.22149        -0.000949     -0.001047     -0.001553
      7.11218      4.22396     10.88901        -0.000132      0.000270      0.001576
      2.98537      1.20571      0.94127         0.000089     -0.000020     -0.000419
      4.21350      2.91543      9.00716         0.000162     -0.000633      0.000936
      7.63962      2.02756      7.83283         0.001396     -0.000425      0.000399
      6.76769      0.23891      0.93684        -0.000618      0.000017     -0.000069
      3.88748      4.25006      1.29353        -0.000303      0.000920      0.000523
      6.25282      9.09960     11.00302         0.000063     -0.000477      0.000278
      3.28351      5.17826     11.03903         0.000002      0.000054      0.000917
      6.58467      7.57853      5.97239         0.000646      0.001223     -0.002501
 -----------------------------------------------------------------------------------
    total drift:                               -0.000346      0.000282     -0.000040
```

The levels, in eV, are:

```
on the mesh  k = 0.0000 0.0000 0.0000  highest filled 0.9767  lowest empty 5.7726
at an edge   k = 0.0000 0.0000 0.0000  highest filled 0.9768  lowest empty 5.7726
```

The gap is 5.7726 − 0.9768 = 4.7958 eV.

At a target of 2.00 GPa the points were:

```
point 1
DAV:   9    -0.445652402613E+03   -0.76716E-06   -0.75792E-06  1208   0.877E-03
   1 F= -.44565240E+03 E0= -.44565240E+03  d E =-.224066E-23
  in kB      19.00010    18.58076    18.70695     0.06017    -0.05416     0.04997
  largest force 17.9 meV/Å
point 2
DAV:   9    -0.445623149347E+03    0.27529E-06   -0.40764E-07   672   0.620E-03
   1 F= -.44562315E+03 E0= -.44562315E+03  d E =-.104249E-24
  in kB      19.85781    19.72181    19.87170     0.00899     0.05091     0.00672
  largest force 2.7 meV/Å
```

The last point's cell, positions and forces are:

```
  volume of cell :      792.50
      direct lattice vectors                 reciprocal lattice vectors
     6.860961538 -0.003117854  0.030291850     0.145874168 -0.000522245 -0.027686698
     0.043967380  7.767068505  0.085145307     0.000185563  0.129062767 -0.028745116
     2.843748535  3.319008474 14.920382013    -0.000297217 -0.000735455  0.067242661

 POSITION                                       TOTAL-FORCE (eV/Angst)
 -----------------------------------------------------------------------------------
      2.95181      8.13762     13.45343        -0.000187     -0.000163     -0.000486
      6.45169      4.29842      8.35519        -0.000261     -0.000285     -0.000408
      3.04368      3.27090      6.57446        -0.000817     -0.000520     -0.000395
      3.40640      0.92028      3.52594         0.000671      0.000093      0.001113
      1.86932      5.44692      7.58706         0.000535      0.000111     -0.000079
      0.60124      4.77799      1.05306        -0.000304     -0.000092     -0.000728
      5.35933      4.43076      6.03231         0.001153     -0.000178     -0.001372
      7.64553      9.57579     13.95386         0.000308      0.000090      0.000917
      2.15972      3.24892      4.15033        -0.001133     -0.000705     -0.002337
      4.95139      6.48917      3.22224        -0.000400     -0.000472     -0.002126
      5.66773      2.22053      3.28501         0.000332      0.000367     -0.002143
      5.35421      6.65484      8.91296         0.000390      0.000517      0.001508
      5.15444      6.75214     13.04598        -0.000452     -0.000254      0.000551
      1.58412      6.94790      3.60195         0.001050     -0.001152     -0.002248
      8.53334      5.84889     13.81182         0.000348     -0.000659      0.001564
      2.45516      8.12442     10.85816         0.000184      0.000195      0.001731
      4.21135     10.47825     13.07456         0.000003      0.001008      0.001227
      3.60521      8.47768      6.23334         0.000162      0.000054     -0.000849
      7.05142      4.21964     10.88531        -0.000793      0.000529      0.001967
      2.99258      1.13945      0.95683         0.000092      0.000270     -0.000389
      4.22911      2.85563      8.96797         0.000429     -0.000767      0.001639
      7.64853      2.02132      7.88003         0.000603     -0.000489     -0.000081
      6.72735      0.25118      0.96157        -0.000532      0.001416     -0.000939
      3.82163      4.18114      1.30403        -0.000596      0.000800      0.000682
      6.24501      8.91472     11.01997         0.000817     -0.000654      0.000493
      3.27846      5.08465     10.99033        -0.000438     -0.000350      0.001511
      6.58942      7.52930      5.95655        -0.001161      0.001290     -0.000321
 -----------------------------------------------------------------------------------
    total drift:                                0.000154     -0.000514     -0.000350
```

The levels, in eV, are:

```
on the mesh  k = 0.0000 0.0000 0.0000  highest filled 1.3160  lowest empty 6.1414
at an edge   k = 0.0000 0.0000 0.0000  highest filled 1.3160  lowest empty 6.1414
```

The gap is 6.1414 − 1.3160 = 4.8254 eV.

At a target of 3.00 GPa the points were:

```
point 1
DAV:   9    -0.445305542188E+03   -0.10910E-05   -0.37674E-06   904   0.904E-03
   1 F= -.44530554E+03 E0= -.44530554E+03  d E =-.535667E-21
  in kB      28.69012    28.06399    28.30548     0.12129    -0.16534    -0.03425
  largest force 26.0 meV/Å
point 2
DAV:   9    -0.445249205912E+03   -0.82338E-07   -0.69673E-07   744   0.786E-03
   1 F= -.44524921E+03 E0= -.44524921E+03  d E =-.766283E-18
  in kB      29.94552    29.69673    29.96574     0.04733     0.04113     0.00798
  largest force 8.7 meV/Å
point 3
DAV:   9    -0.445244800153E+03   -0.74579E-07   -0.97097E-07   672   0.949E-03
   1 F= -.44524480E+03 E0= -.44524480E+03  d E =-.166909E-15
  in kB      29.86083    29.78486    29.88215    -0.00391     0.06092     0.00674
  largest force 3.9 meV/Å
```

The last point's cell, positions and forces are:

```
  volume of cell :      768.18
      direct lattice vectors                 reciprocal lattice vectors
     6.832607725  0.002239400  0.055795971     0.146587994 -0.000590226 -0.028262595
     0.049774616  7.569103803  0.100092810     0.000193768  0.132498866 -0.029046199
     2.889829591  3.266578554 14.920296883    -0.000549481 -0.000886661  0.067323342

 POSITION                                       TOTAL-FORCE (eV/Angst)
 -----------------------------------------------------------------------------------
      2.98087      7.95344     13.46647        -0.000005      0.000247     -0.000040
      6.47361      4.23293      8.37496        -0.000083      0.000405      0.000314
      3.07940      3.21656      6.58406         0.000342     -0.000236     -0.000528
      3.40172      0.87443      3.54056         0.000264      0.001128      0.000360
      1.91134      5.37477      7.60741         0.001134     -0.000889      0.000164
      0.54466      4.59604      1.06535         0.000508      0.000699     -0.000355
      5.41027      4.33083      6.04525        -0.001077     -0.001870     -0.000863
      7.67896      9.41549     13.97145        -0.000873     -0.000513     -0.000911
      2.11650      3.15355      4.18763         0.001483     -0.001068     -0.001905
      4.97763      6.30456      3.26416        -0.000085     -0.000369      0.000532
      5.62784      2.21617      3.30429         0.001640     -0.000833      0.002627
      5.34276      6.54851      8.89691        -0.000285     -0.001115     -0.000747
      5.15521      6.55349     13.08754         0.001667      0.000880      0.000544
      1.60448      6.69353      3.59746         0.000231      0.000722     -0.000259
      8.49404      5.71673     13.80087         0.000462      0.000591     -0.000216
      2.52234      7.98521     10.87911        -0.000584      0.000619     -0.001264
      4.28597     10.25163     13.13154        -0.000058     -0.001442      0.000426
      3.61356      8.23089      6.23993        -0.000322      0.001160      0.002427
      7.03501      4.18572     10.90723        -0.000048      0.000668      0.000777
      3.00080      1.08132      0.98007         0.000865     -0.001361     -0.000630
      4.29003      2.76900      8.95332        -0.002570      0.001027      0.000062
      7.71234      1.98056      7.96386        -0.002113      0.000682     -0.000590
      6.71032      0.28461      0.99234         0.000582     -0.000746      0.000412
      3.74416      4.12771      1.31492         0.001878     -0.000826     -0.000643
      6.28359      8.68113     11.07171         0.000261      0.000859     -0.000392
      3.29413      4.95201     10.97489         0.000276      0.000417     -0.000561
      6.63089      7.45364      5.95586        -0.003489      0.001165      0.001258
 -----------------------------------------------------------------------------------
    total drift:                               -0.000391      0.000635     -0.000123
```

The levels, in eV, are:

```
on the mesh  k = 0.0000 0.0000 0.0000  highest filled 1.5972  lowest empty 6.4571
at an edge   k = 0.0000 0.0000 0.0000  highest filled 1.5973  lowest empty 6.4571
```

The gap is 6.4571 − 1.5973 = 4.8598 eV.

Together, the points are:

| pressure (GPa) | volume (Å³/atom) | energy (meV/atom) | a, b, c (Å) | space group | gap (eV) | Ba–Br (Å) | Mg–Br (Å) |
| --- | --- | --- | --- | --- | --- | --- | --- |
| -0.495 | 32.575 | 1.27 | 7.0552, 8.2365, 15.7440 | P1 | 4.746 | 3.3507 | 2.6929 |
| 0.000 | 31.759 | 0.00 | 6.9976, 8.1393, 15.6796 | P1 | 4.766 | 3.3332 | 2.6826 |
| 0.501 | 31.034 | 1.11 | 6.9522, 8.0415, 15.6298 | P1 | 4.783 | 3.3185 | 2.6735 |
| 1.000 | 30.407 | 4.02 | 6.9149, 7.9491, 15.5927 | P1 | 4.796 | 3.3063 | 2.6650 |
| 2.004 | 29.352 | 13.79 | 6.8610, 7.7677, 15.5474 | P1 | 4.825 | 3.2859 | 2.6492 |
| 3.007 | 28.451 | 27.80 | 6.8328, 7.5699, 15.5447 | P1 | 4.860 | 3.2725 | 2.6338 |

By 3.01 GPa the crystal's lengths have changed by -3.60% on average, and its mean bond lengths by -1.82% for Ba–Br and -1.82% for Mg–Br. The columns of bonds follow the same pairs of atoms at every pressure, those that at rest are within 1.2 times an atom's nearest distance and under 1 Å longer than the sum of the covalent radii, or else under 1.1 times that sum, counting only a cation's distances to anions. No kind of bond shortens nearly as much as the cell, so the volume is lost largely by bending or from the spaces between the polyhedra.

The Birch–Murnaghan equation of third order is P = (3K/2)(x⁷ − x⁵)[1 + (3/4)(K′ − 4)(x² − 1)], with x = (V₀/V)^(1/3). With V₀ held at 31.758 Å³/atom, a fit to 6 points gives K = 20.7 ± 0.2 GPa and K′ = 5.05 ± 0.16, where the error bars are the standard errors of the fit. It returns the pressures -0.494 0.000 0.507 1.006 1.994 3.011 GPa, and misses none by more than 0.010. The same equation fitted to the energies, with V₀ free, gives V₀ = 31.758 Å³/atom, K = 20.5 GPa and K′ = 5.33. A single crystal under pressure has the same stress everywhere, so K should equal Reuss's bound from the elastic tensor, which is 20.6 GPa.

The parabola through the three points nearest to zero pressure gives the gap a slope of +37.3 ± 4.5 meV/GPa. Against the logarithm of the volume the slope, which is the gap's deformation potential, is -0.76 ± 0.07 eV. The error bar is the largest change as further points join the fit.

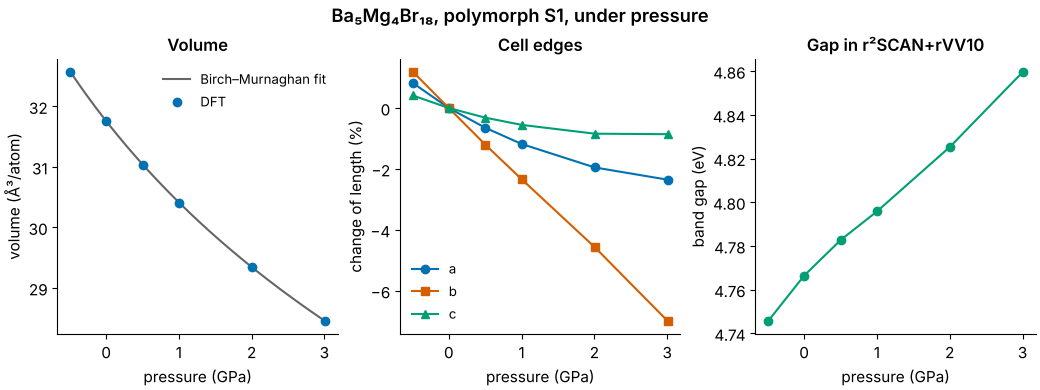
The volume of polymorph S1 against pressure (left), and the change in its cell's edges (middle) and its gap in DFT (right). That is the conventional P1 cell of these runs, whose a, b and c at rest are 7.00, 8.14 and 15.68 Å. At 3.01 GPa the volume is 10.4% smaller than at rest.

### As a strained film

The (0 0 1) planes are the lattice's most widely spaced, with the normal (0.00, 0.00, 1.00), and are the one orientation tried for a film. That plane is stretched or squeezed equally in all directions, as a substrate would hold it, with a positive misfit for a stretch, while the atoms, the thickness and the tilt of the cell's third axis relax. The cell is bulk crystal, with no surface or interface.

At a misfit of -3.0% the points were:

```
point 1
DAV:  10    -0.445847640383E+03   -0.17701E-06   -0.19944E-06   840   0.587E-03
   1 F= -.44584764E+03 E0= -.44584764E+03  d E =-.103360E-22
  in kB      10.42297     6.83809    -1.14024    -0.17294     0.06846     0.06355
  largest force 12.6 meV/Å
point 2
DAV:   8    -0.445849218797E+03    0.10000E-05   -0.23300E-06   856   0.759E-03
   1 F= -.44584922E+03 E0= -.44584922E+03  d E =-.229299E-19
  in kB      11.13338     7.34961    -0.19775    -0.18653     0.10239     0.01574
  largest force 6.6 meV/Å
```

The last point's cell, positions and forces are:

```
  volume of cell :      831.91
      direct lattice vectors                 reciprocal lattice vectors
     6.787641175 -0.002819373  0.048810248     0.147520032 -0.000795394 -0.026946979
     0.043898270  7.895002704  0.007282185     0.000242083  0.126685357 -0.026346944
     2.857401717  3.227963843 15.547438384    -0.000463244 -0.000056840  0.064416216

 POSITION                                       TOTAL-FORCE (eV/Angst)
 -----------------------------------------------------------------------------------
      2.97119      8.14531     13.98194         0.000162     -0.000284      0.000460
      6.37807      4.21072      8.69778        -0.000311      0.001427     -0.000825
      2.98624      3.20553      6.83717        -0.001129      0.001568      0.000011
      3.40016      1.00832      3.66089         0.000239     -0.002019      0.000249
      1.85672      5.37940      7.87669        -0.000290      0.000723      0.001817
      0.65391      4.95327      0.98309         0.000646     -0.001195     -0.000505
      5.31356      4.35856      6.32731        -0.000802      0.001670     -0.001280
      7.57801      9.55138     14.50463         0.000156     -0.000928      0.000340
      2.18448      3.32491      4.36076         0.001203      0.000276      0.000479
      4.88227      6.61362      3.32505         0.000859     -0.000140     -0.000508
      5.62721      2.31600      3.30540         0.000140     -0.002001      0.001496
      5.31511      6.61533      9.26887        -0.000948      0.001457      0.000469
      5.18529      6.78436     13.52076         0.000703      0.000541      0.000002
      1.50873      7.24520      3.65196        -0.003019     -0.000481      0.000711
      8.54209      5.81032     14.40612         0.000397     -0.000749      0.000469
      2.44917      8.09599     11.34893        -0.000506     -0.000137      0.000435
      4.18476     10.53024     13.54083         0.000237      0.000320     -0.000320
      3.64372      8.59320      6.33850         0.000745     -0.003062     -0.002281
      7.02786      4.13129     11.25819        -0.000462      0.000289      0.000652
      2.94898      1.21717      1.03417         0.000032     -0.000889      0.001496
      4.15917      2.80764      9.34663        -0.000010      0.000787      0.000315
      7.55821      1.90440      8.18242        -0.000592      0.001185      0.000781
      6.59717      0.26370      1.00273        -0.000583     -0.002350      0.000109
      3.85099      4.26555      1.34460         0.000681      0.000890     -0.000868
      6.15078      8.95251     11.40254        -0.000078      0.000965      0.001218
      3.34260      5.03569     11.50651         0.000053      0.000100      0.000863
      6.56212      7.39138      6.21481         0.002480      0.002037     -0.005785
 -----------------------------------------------------------------------------------
    total drift:                               -0.000645     -0.000661      0.000332
```

The levels, in eV, are:

```
on the mesh  k = 0.0000 0.0000 0.0000  highest filled 1.0602  lowest empty 5.6407
at an edge   k = 0.0000 0.0000 0.0000  highest filled 1.0606  lowest empty 5.6406
```

The gap is 5.6406 − 1.0606 = 4.5800 eV.

At a misfit of -1.5% the points were:

```
point 1
DAV:  10    -0.445959873973E+03    0.10368E-09   -0.19743E-06   816   0.572E-03
   1 F= -.44595987E+03 E0= -.44595987E+03  d E =-.217429E-17
  in kB       4.81912     3.21961    -0.64250    -0.14532     0.06285     0.06293
  largest force 8.4 meV/Å
point 2
DAV:   8    -0.445960247040E+03    0.82342E-06   -0.88536E-07   760   0.509E-03
   1 F= -.44596025E+03 E0= -.44596025E+03  d E =-.736315E-15
  in kB       5.05189     3.43387    -0.19445    -0.12564     0.08308     0.00507
  largest force 2.8 meV/Å
```

The last point's cell, positions and forces are:

```
  volume of cell :      844.29
      direct lattice vectors                 reciprocal lattice vectors
     6.892615988 -0.002903333  0.022245279     0.145168948 -0.000772827 -0.026794637
     0.044574532  8.017104656  0.010263358     0.000139098  0.124766865 -0.026814943
     2.840037658  3.283429725 15.292155211    -0.000211269 -0.000082613  0.065449981

 POSITION                                       TOTAL-FORCE (eV/Angst)
 -----------------------------------------------------------------------------------
      2.96863      8.28139     13.74904         0.000118     -0.000126      0.000171
      6.45425      4.26234      8.54073        -0.000091      0.000418     -0.000334
      3.01981      3.26438      6.72196        -0.000883      0.000653      0.000256
      3.43438      1.02464      3.58244        -0.000086     -0.000696      0.000040
      1.83925      5.43397      7.74278        -0.000465      0.000533     -0.000383
      0.68843      5.06149      0.99044        -0.000249     -0.000671     -0.000584
      5.34183      4.45085      6.19944        -0.000129      0.000447     -0.000584
      7.65680      9.68288     14.25296         0.000248     -0.000342      0.000386
      2.21524      3.36078      4.25300         0.000651     -0.000007     -0.000216
      4.92400      6.74237      3.23015         0.000323      0.000171     -0.000545
      5.68462      2.31887      3.23449        -0.000294     -0.000962     -0.000218
      5.39633      6.68962      9.14106        -0.000006      0.000514      0.000592
      5.19958      6.91898     13.28839         0.000071      0.000394      0.000339
      1.52517      7.38840      3.63372        -0.000927     -0.000380      0.000529
      8.63911      5.93319     14.17246         0.000318     -0.000092      0.000287
      2.42110      8.19942     11.13115        -0.000168     -0.000180      0.000956
      4.17546     10.67887     13.28554        -0.000042      0.000041      0.000513
      3.70064      8.76974      6.25935         0.000508     -0.000743     -0.001746
      7.12263      4.16175     11.08195        -0.000074      0.000105      0.000481
      2.96004      1.25116      0.98017         0.000264     -0.000382      0.000706
      4.20007      2.87556      9.20308        -0.000159      0.000321      0.000123
      7.62330      1.95150      7.99161        -0.000387      0.000699      0.000413
      6.71464      0.25358      0.95950         0.000119     -0.000709      0.000731
      3.89739      4.30340      1.30470        -0.000215     -0.000074     -0.000762
      6.22681      9.10419     11.20307        -0.000342      0.001092      0.000785
      3.32553      5.13668     11.30589         0.000724     -0.000000      0.000568
      6.58586      7.49125      6.10666         0.001173     -0.000024     -0.002505
 -----------------------------------------------------------------------------------
    total drift:                               -0.000953     -0.001187     -0.000084
```

The levels, in eV, are:

```
on the mesh  k = 0.0000 0.0000 0.0000  highest filled 0.8046  lowest empty 5.4888
at an edge   k = 0.0000 0.0000 0.0000  highest filled 0.8047  lowest empty 5.4888
```

The gap is 5.4888 − 0.8047 = 4.6841 eV.

At a misfit of +1.5% the points were:

```
point 1
DAV:  10    -0.445962905094E+03   -0.11044E-06   -0.18466E-06   840   0.591E-03
   1 F= -.44596291E+03 E0= -.44596291E+03  d E =-.760391E-12
  in kB      -4.37790    -3.45577     0.29124     0.15365     0.03979     0.00976
  largest force 9.1 meV/Å
point 2
DAV:   8    -0.445963392412E+03   -0.11638E-05   -0.11073E-06   760   0.532E-03
   1 F= -.44596339E+03 E0= -.44596339E+03  d E =-.374775E-28
  in kB      -4.62608    -3.56574    -0.16526     0.20453     0.04257     0.00941
  largest force 1.8 meV/Å
```

The last point's cell, positions and forces are:

```
  volume of cell :      871.06
      direct lattice vectors                 reciprocal lattice vectors
     7.102538574 -0.002957084 -0.020291084     0.140718143 -0.000778116 -0.026694356
     0.045931819  8.261290237  0.001318461    -0.000028077  0.121051008 -0.027469142
     2.833352428  3.367665299 14.837730680     0.000192439 -0.000011821  0.067361686

 POSITION                                       TOTAL-FORCE (eV/Angst)
 -----------------------------------------------------------------------------------
      2.98938      8.53784     13.32776        -0.000197      0.000173     -0.000431
      6.63416      4.32599      8.25871         0.000152     -0.000503     -0.000156
      3.14650      3.37893      6.50703         0.001054     -0.000018     -0.000263
      3.50882      1.06072      3.43839        -0.000367      0.000203      0.000107
      1.82539      5.49850      7.49433         0.000077     -0.001078      0.000194
      0.76720      5.29741      0.99642        -0.000113      0.000526     -0.000359
      5.45111      4.59845      5.95873        -0.000613     -0.000372      0.000297
      7.84318      9.91258     13.80798         0.000567      0.000289      0.000679
      2.28236      3.42711      4.07847         0.000039     -0.001159     -0.001432
      4.99443      6.99965      3.05105        -0.000241      0.000437     -0.001191
      5.78645      2.33678      3.08315        -0.000167      0.000471     -0.001594
      5.58173      6.80210      8.91456         0.000775     -0.000492      0.000539
      5.24911      7.18098     12.86177        -0.000796     -0.000044      0.000577
      1.54621      7.71239      3.60284         0.000234      0.000976     -0.000787
      8.87088      6.15571     13.76569        -0.000132      0.000442      0.000604
      2.38370      8.38654     10.73933         0.000068     -0.000353      0.001597
      4.17615     10.95953     12.81377        -0.000169     -0.000352      0.000670
      3.82923      9.11377      6.10315         0.000218      0.001267     -0.000813
      7.34251      4.19557     10.76854         0.000143     -0.000650      0.000525
      2.97082      1.32466      0.87788         0.000140      0.000504     -0.000045
      4.29940      3.00739      8.95030         0.000399     -0.000232      0.000858
      7.73877      1.98511      7.67824        -0.000385     -0.000572     -0.000143
      6.94481      0.24040      0.88462         0.000178      0.000370      0.000105
      3.96976      4.38692      1.22223        -0.000203      0.000173     -0.000189
      6.39444      9.38483     10.82368         0.000360     -0.000186      0.000536
      3.30897      5.31953     10.94944        -0.000547     -0.000525      0.000390
      6.64240      7.66897      5.90938        -0.000475      0.000705     -0.000277
 -----------------------------------------------------------------------------------
    total drift:                               -0.000219      0.001156      0.000115
```

The levels, in eV, are:

```
on the mesh  k = 0.0000 0.0000 0.0000  highest filled 0.3347  lowest empty 5.1604
at an edge   k = 0.0000 0.0000 0.0000  highest filled 0.3346  lowest empty 5.1604
```

The gap is 5.1604 − 0.3347 = 4.8257 eV.

At a misfit of +3.0% the points were:

```
point 1
DAV:  10    -0.445873602878E+03    0.21382E-07   -0.23003E-06   864   0.638E-03
   1 F= -.44587360E+03 E0= -.44587360E+03  d E =-.315295E-21
  in kB      -7.39870    -6.05379     0.80143     0.55640     0.03773     0.02658
  largest force 13.1 meV/Å
point 2
DAV:   9    -0.445875289083E+03   -0.15018E-06   -0.11556E-06   768   0.751E-03
   1 F= -.44587529E+03 E0= -.44587529E+03  d E =-.138196E-16
  in kB      -7.94728    -6.53106    -0.14128     0.65087     0.03194     0.00873
  largest force 3.4 meV/Å
```

The last point's cell, positions and forces are:

```
  volume of cell :      885.58
      direct lattice vectors                 reciprocal lattice vectors
     7.207496755 -0.002955596 -0.038235004     0.138602470 -0.000796267 -0.026697848
     0.046609180  8.383392522 -0.008063175    -0.000098014  0.119257360 -0.027694861
     2.839126424  3.401666669 14.637932522     0.000361983  0.000063612  0.068230667

 POSITION                                       TOTAL-FORCE (eV/Angst)
 -----------------------------------------------------------------------------------
      3.00449      8.65861     13.14095        -0.000513     -0.000012     -0.000925
      6.74579      4.34289      8.14004         0.000291     -0.000829     -0.000224
      3.28609      3.46743      6.38492         0.002447     -0.000726     -0.001825
      3.53768      1.07739      3.37137        -0.000680      0.000193      0.000909
      1.84166      5.50292      7.38359        -0.000131     -0.002278      0.000985
      0.80620      5.42009      0.99763        -0.000311      0.000664     -0.000746
      5.56767      4.66265      5.83338         0.000103     -0.001303     -0.000019
      7.94199     10.01194     13.61214         0.000639      0.000251      0.000780
      2.32641      3.47112      4.00475         0.000683     -0.001775     -0.001355
      5.01482      7.12667      2.97186        -0.000580      0.001263     -0.002403
      5.82676      2.34174      3.00711         0.000043      0.001979     -0.001579
      5.68699      6.84149      8.81008         0.000840     -0.000630      0.000765
      5.27556      7.30674     12.67129        -0.001072     -0.000199      0.000605
      1.54220      7.88818      3.59115        -0.000261      0.002275     -0.000384
      8.99721      6.25653     13.59014         0.000445      0.000791      0.000889
      2.37051      8.47310     10.56813         0.000128     -0.000624      0.002043
      4.17647     11.09368     12.60160        -0.000319     -0.000583      0.000752
      3.88266      9.29377      6.02785        -0.000707      0.002980     -0.001395
      7.46426      4.20288     10.63794        -0.000291     -0.000277      0.000763
      2.96400      1.36122      0.83138        -0.000446      0.001025     -0.000441
      4.36149      3.08367      8.83322         0.000441     -0.000593      0.001165
      7.75245      1.95944      7.57661         0.000684     -0.001348     -0.000317
      7.04834      0.23130      0.85058        -0.000050      0.000720      0.000075
      3.99800      4.42745      1.17666        -0.000017      0.000411      0.000040
      6.47517      9.51565     10.64885        -0.000625     -0.000837      0.001144
      3.30688      5.40420     10.79014        -0.000110     -0.000219      0.000949
      6.66561      7.77181      5.81834        -0.000631     -0.000319     -0.000249
 -----------------------------------------------------------------------------------
    total drift:                                0.001512      0.000662     -0.000569
```

The levels, in eV, are:

```
on the mesh  k = 0.0000 0.0000 0.0000  highest filled 0.1311  lowest empty 4.9920
at an edge   k = 0.0000 0.0000 0.0000  highest filled 0.1311  lowest empty 4.9920
```

The gap is 4.9920 − 0.1311 = 4.8609 eV.

The stress that the unstrained cell keeps does work on any strain, which would favour one sign. So the strain energy is the energy less V₀ σ₀:ε, where ε is the whole strain of the relaxed cell. Together, the points are:

| misfit (%) | energy (meV/atom) | strain energy (meV/atom) | from the elastic tensor (meV/atom) | mean tension in the plane (GPa) | strain along the normal (%) | space group | gap (eV) |
| --- | --- | --- | --- | --- | --- | --- | --- |
| -3.0 | 5.41 | 5.40 | 5.04 | -0.945 | 3.11 | P1 | 4.580 |
| -1.5 | 1.30 | 1.29 | 1.26 | -0.445 | 1.48 | P1 | 4.684 |
| 0.0 | 0.00 | 0.00 | 0.00 | 0.000 | 0.00 | P1 | 4.766 |
| 1.5 | 1.19 | 1.19 | 1.26 | 0.390 | -1.40 | P1 | 4.826 |
| 3.0 | 4.45 | 4.46 | 5.04 | 0.705 | -2.65 | P1 | 4.861 |

The elastic tensor gives this plane a biaxial modulus M of 28.3 GPa, an energy of M e² per volume, and a strain along the normal of -0.95 e. The strain energies depart from that as the response stops being linear.

A strain can split a band edge or change which band it is, so the gap's slope is given for each side, from the unstrained point and the nearest other. For each 1% by which the misfit rises it is +55 ± 7 meV when squeezed and +40 ± 8 meV when stretched. The error bar is the change when the further point is used instead.

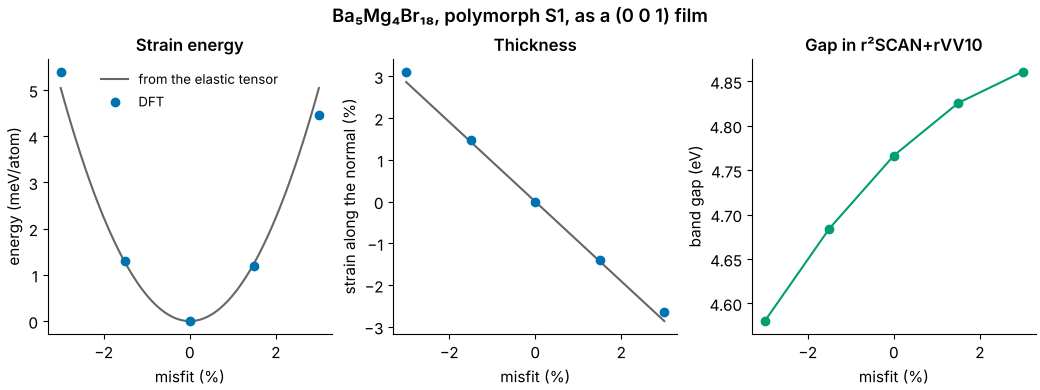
The strain energy of polymorph S1 when its (0 0 1) plane is stretched or squeezed equally in all directions (left), and its strain along the normal (middle) and its gap in DFT (right). The grey lines are what the elastic tensor predicts.

### How far to trust it

The error bars are those of the fits, and leave out the functional's error and the effect of temperature. These runs follow this polymorph alone, in its own cell and symmetry, so they would miss most transitions. These gaps are those of r²SCAN+rVV10, which are usually too small, so their changes mean more than their sizes.
